# Polymorphs under pressure: Ba12Zr2Ti2Si3Ge3Pb2O36, polymorph F1

DFT here is VASP in r²SCAN+rVV10.

The nominal charges in Ba12Zr2Ti2Si3Ge3Pb2O36 are Ba +2, Zr +4, Ti +4, Si +4, Ge +4, Pb +4 and O -2.

## The polymorphs of Ba12Zr2Ti2Si3Ge3Pb2O36 under pressure

Pressure favours the denser polymorph, since its free energy rises at a rate equal to its volume. All are counted from F1, which has the lowest free energy at 300 K among those calculated in DFT, though it need not have the lowest static energy. To first order, one that lies ΔF above it and differs in volume by ΔV overtakes it at P = −ΔF/ΔV, where one GPa times one Å³ is 6.2415 meV. The static energy ΔE gives a second estimate, without vibrations or the orderings' entropy.

No new runs are needed for this. A static energy is that of the polymorph's lowest state, as it was relaxed for the ranking in r²SCAN+rVV10, with no spin–orbit coupling, and a volume is the mean over its states by their shares at 300 K. The free energies are those of the polymorphs' ranking, which adds the learned potential's harmonic vibrations and the orderings' entropy to DFT's energies. A relaxation settles a volume only roughly, so a ΔV within a chosen 0.5%, here 0.072 Å³/atom, is taken to leave the crossing unresolved.

| polymorph | volume (Å³/atom) | ΔV (Å³/atom) | ΔF at 300 K (meV/atom) | static ΔE (meV/atom) | crossing at 300 K (GPa) | static crossing (GPa) |
| --- | --- | --- | --- | --- | --- | --- |
| F1 | 14.393 | 0.000 | 0.00 | 0.00 | — | — |
| F3 | 14.685 | +0.292 | +13.68 | +16.90 | none | none |
| S1515 | 14.503 | +0.110 | +30.09 | +31.21 | none | none |

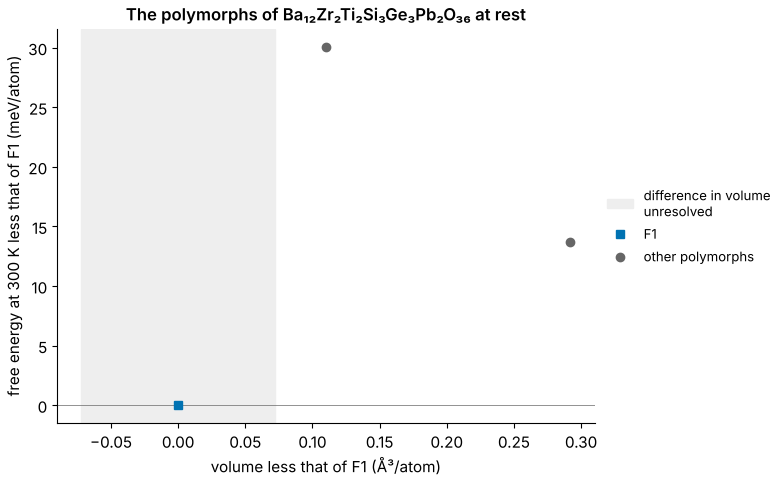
Each polymorph's free energy at 300 K against its static volume, both counted from those of F1. Pressure favours the points to the left.

First order neglects that two polymorphs may compress differently, so it holds only at a pressure that is small beside the bulk modulus. That of F1 is 92.4 GPa, and the order is followed to a fifth of it, 18.5 GPa. No polymorph that is more than 0.5% denser overtakes F1 at 300 K up to 18.5 GPa.

### How far to trust it

The thermal terms are the learned potential's and harmonic, which is poor for a polymorph with soft modes, and nothing here measures their error. The volumes are static ones at rest, so thermal expansion is left out. Only polymorphs that were calculated in DFT are compared, so a denser one that is high at rest would be missed, and so would decomposition into other compounds.
